# Inelastic neutron scattering: Sr2CdSi6Pb3O18, polymorph F1

The nominal charges in Sr2CdSi6Pb3O18 are Sr +2, Cd +2, Si +4, Pb +2 and O -2.

The phonons here are calculated in the learned interatomic potential that was used for the structure search.

A neutron that creates a phonon loses that phonon's energy, so the scattering at each momentum transfer Q maps the spectrum. For one mode of angular frequency ω and eigenvector e, the strength is |Σ b·exp(−Q·U·Q/2)·(Q·e)/√m|²·(n + 1)·ħ/(2ω). Σ runs over the primitive cell's N atoms, b is the natural element's coherent scattering length in pymatgen's table, U the atom's mean square displacement, m its mass and n the mode's occupation. The dynamical matrix is taken at Q with the atoms' positions in its phases, so e already holds the phase factor through which the atoms interfere. S(Q, E) is the sum of the strengths in an energy bin, averaged over the directions of Q, and divided by N and by the bin's width. Modes under 0.1 THz are left out.

Polymorph F1 is an ensemble of orderings. This covers ordering F1-1 (P-1, 60 atoms), ordering F1-7 (P1, 60 atoms) and ordering F1-13 (P-1, 60 atoms), which stand for 58%, 31% and 11% of its weight at 300 K, each for itself and for any uncalculated orderings that are assigned to it.

## Ordering F1-1

The phonons are the learned potential's, from a supercell of 2880 atoms. In each of 40 shells of Q, 0.25 1/Å thick, 100 vectors were drawn at random. The table gives S(Q, E) in thousandths of fm² per meV and atom, averaged over ranges of Q in 1/Å. Empty rows are skipped. Below the optical modes the scattering comes from few of the vectors, and is the least sure. Warming fills the low modes, but its thermal factor also weakens every one-phonon line, so the warm spectrum can lie under the cold one at high energies.

| Energy (meV) | 20 K, Q 0 to 2 | 20 K, Q 2 to 4 | 20 K, Q 4 to 6 | 20 K, Q 6 to 8 | 20 K, Q 8 to 10 | 300 K, Q 2 to 10 |
| --- | --- | --- | --- | --- | --- | --- |
| 0.0 to 2.6 | 0.1 | 3.2 | 8.0 | 12.5 | 29.0 | 87.6 |
| 2.6 to 5.2 | 0.9 | 11.7 | 28.0 | 54.4 | 83.4 | 190.9 |
| 5.2 to 7.8 | 2.8 | 28.2 | 74.3 | 136.7 | 222.8 | 340.0 |
| 7.8 to 10.4 | 2.5 | 24.0 | 64.7 | 105.4 | 176.2 | 214.9 |
| 10.4 to 13.0 | 1.5 | 15.2 | 42.3 | 66.9 | 109.9 | 113.6 |
| 13.0 to 15.6 | 1.9 | 19.4 | 54.2 | 80.3 | 137.6 | 122.1 |
| 15.6 to 18.2 | 2.3 | 20.9 | 62.9 | 93.9 | 149.9 | 122.4 |
| 18.2 to 20.8 | 2.2 | 16.9 | 51.3 | 77.5 | 125.0 | 91.2 |
| 20.8 to 23.4 | 2.4 | 18.1 | 52.0 | 85.9 | 131.9 | 90.1 |
| 23.4 to 26.0 | 1.4 | 11.0 | 31.1 | 53.4 | 81.3 | 52.0 |
| 26.0 to 28.6 | 1.6 | 13.5 | 40.4 | 63.1 | 101.9 | 60.6 |
| 28.6 to 31.2 | 1.2 | 9.5 | 27.3 | 46.8 | 67.0 | 40.0 |
| 31.2 to 33.8 | 1.0 | 7.9 | 20.9 | 37.2 | 54.3 | 30.2 |
| 33.8 to 36.4 | 1.2 | 10.4 | 27.8 | 50.2 | 68.0 | 37.8 |
| 36.4 to 39.0 | 1.8 | 14.3 | 40.2 | 67.8 | 100.3 | 52.4 |
| 39.0 to 41.6 | 1.4 | 10.3 | 28.5 | 47.1 | 72.0 | 36.4 |
| 41.6 to 44.2 | 0.6 | 4.9 | 12.8 | 21.5 | 33.5 | 16.5 |
| 44.2 to 46.8 | 1.1 | 6.4 | 18.8 | 31.7 | 47.2 | 23.1 |
| 46.8 to 49.4 | 1.0 | 5.2 | 14.3 | 24.4 | 38.4 | 17.9 |
| 49.4 to 52.0 | 0.7 | 4.2 | 12.3 | 19.3 | 32.2 | 14.6 |
| 52.0 to 54.6 | 0.3 | 2.3 | 7.5 | 12.1 | 20.3 | 8.9 |
| 54.6 to 57.2 | 0.8 | 5.8 | 17.9 | 29.4 | 47.1 | 20.8 |
| 57.2 to 59.8 | 1.0 | 6.2 | 17.9 | 29.1 | 48.0 | 20.6 |
| 59.8 to 62.4 | 1.3 | 6.8 | 18.8 | 34.2 | 53.5 | 22.4 |
| 62.4 to 65.0 | 1.0 | 5.2 | 13.0 | 23.5 | 39.6 | 16.1 |
| 65.0 to 67.6 | 0.0 | 0.3 | 0.8 | 1.4 | 2.1 | 0.9 |
| 70.2 to 72.8 | 0.5 | 2.5 | 9.6 | 14.1 | 26.0 | 10.5 |
| 72.8 to 75.4 | 0.1 | 0.2 | 1.0 | 1.4 | 2.7 | 1.1 |
| 80.6 to 83.2 | 1.1 | 3.2 | 8.5 | 16.8 | 24.1 | 10.3 |
| 83.2 to 85.8 | 0.0 | 0.1 | 0.1 | 0.3 | 0.2 | 0.1 |
| 85.8 to 88.4 | 0.1 | 0.7 | 1.4 | 3.2 | 4.4 | 1.9 |
| 88.4 to 91.0 | 0.1 | 0.8 | 2.0 | 3.7 | 5.7 | 2.4 |
| 91.0 to 93.6 | 0.3 | 2.1 | 4.6 | 9.1 | 13.9 | 5.8 |
| 93.6 to 96.2 | 0.3 | 1.6 | 3.6 | 7.1 | 10.4 | 4.5 |
| 106.5 to 109.1 | 0.2 | 1.5 | 3.1 | 6.6 | 8.7 | 3.8 |
| 109.1 to 111.7 | 0.2 | 1.5 | 3.1 | 6.4 | 8.4 | 3.8 |
| 111.7 to 114.3 | 0.6 | 3.9 | 8.1 | 18.8 | 24.8 | 10.7 |
| 114.3 to 116.9 | 0.4 | 1.7 | 3.6 | 7.8 | 10.3 | 4.5 |
| 116.9 to 119.5 | 0.7 | 4.9 | 9.5 | 21.6 | 28.3 | 12.3 |
| 119.5 to 122.1 | 0.6 | 3.9 | 7.3 | 17.3 | 21.0 | 9.6 |
| 122.1 to 124.7 | 0.4 | 2.8 | 5.0 | 12.0 | 15.4 | 6.8 |
| 124.7 to 127.3 | 0.2 | 1.4 | 2.4 | 6.4 | 7.1 | 3.4 |
| 127.3 to 129.9 | 0.1 | 1.0 | 1.8 | 4.4 | 5.9 | 2.5 |
| 129.9 to 132.5 | 0.0 | 0.6 | 0.7 | 2.3 | 2.5 | 1.2 |
| 132.5 to 135.1 | 0.0 | 0.0 | 0.0 | 0.0 | 0.1 | 0.0 |

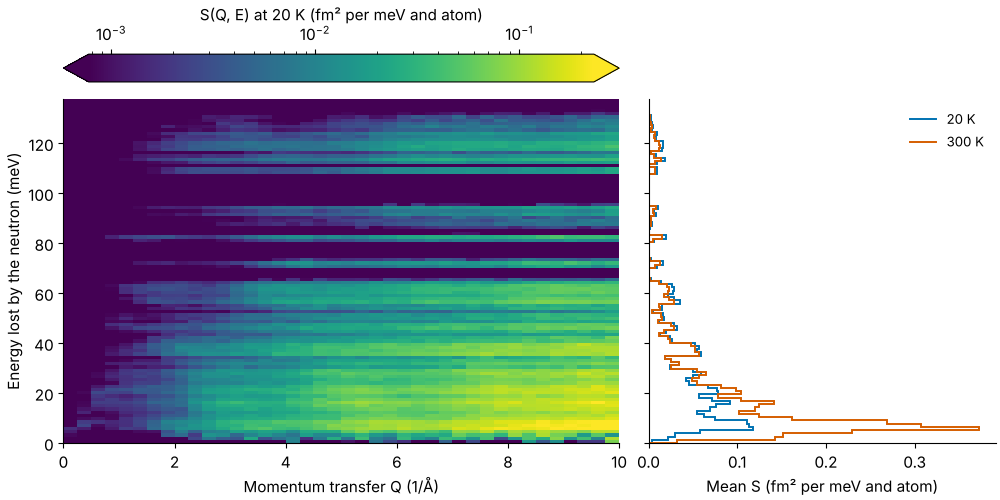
The coherent one-phonon scattering by a powder of ordering F1-1 at 20 K (left, on a logarithmic scale), and its mean over Q from 2 to 10 1/Å at two temperatures (right). The speckle comes from sampling 100 vectors in each shell of Q.

These are the peaks of the mean spectrum at 20 K. A peak is a bin, 1.30 meV wide, that stands over three combined standard errors above the dip between it and any higher one. The search starts after the first bin that lies wholly above 0.1 THz, and at most the ten highest are listed.

| Energy (meV) | THz | S (fm² per meV and atom) | Standard error of S over ten batches of directions |
| --- | --- | --- | --- |
| 5.8 | 1.41 | 0.1180 | ±0.0021 |
| 16.2 | 3.93 | 0.0921 | ±0.0009 |
| 20.1 | 4.87 | 0.0783 | ±0.0015 |
| 27.9 | 6.75 | 0.0590 | ±0.0008 |
| 31.8 | 7.70 | 0.0342 | ±0.0007 |
| 35.7 | 8.64 | 0.0592 | ±0.0011 |
| 46.1 | 11.15 | 0.0323 | ±0.0009 |
| 56.5 | 13.67 | 0.0354 | ±0.0007 |
| 61.7 | 14.92 | 0.0286 | ±0.0005 |
| 82.5 | 19.95 | 0.0197 | ±0.0001 |

## Ordering F1-7

The phonons are the learned potential's, from a supercell of 2880 atoms. In each of 40 shells of Q, 0.25 1/Å thick, 100 vectors were drawn at random. The table gives S(Q, E) in thousandths of fm² per meV and atom, averaged over ranges of Q in 1/Å. Empty rows are skipped. Below the optical modes the scattering comes from few of the vectors, and is the least sure. Warming fills the low modes, but its thermal factor also weakens every one-phonon line, so the warm spectrum can lie under the cold one at high energies.

| Energy (meV) | 20 K, Q 0 to 2 | 20 K, Q 2 to 4 | 20 K, Q 4 to 6 | 20 K, Q 6 to 8 | 20 K, Q 8 to 10 | 300 K, Q 2 to 10 |
| --- | --- | --- | --- | --- | --- | --- |
| 0.0 to 2.6 | 0.1 | 3.4 | 9.0 | 14.5 | 27.8 | 92.6 |
| 2.6 to 5.2 | 1.1 | 13.7 | 32.9 | 63.0 | 98.0 | 217.5 |
| 5.2 to 7.9 | 3.0 | 29.4 | 78.2 | 140.6 | 231.1 | 345.7 |
| 7.9 to 10.5 | 2.3 | 21.4 | 59.3 | 95.1 | 158.2 | 189.7 |
| 10.5 to 13.1 | 1.9 | 18.5 | 52.1 | 79.7 | 136.4 | 136.7 |
| 13.1 to 15.7 | 2.0 | 20.3 | 57.3 | 87.5 | 144.8 | 127.9 |
| 15.7 to 18.3 | 2.3 | 20.5 | 61.5 | 91.0 | 148.7 | 118.0 |
| 18.3 to 21.0 | 2.0 | 15.7 | 46.6 | 71.7 | 110.8 | 81.3 |
| 21.0 to 23.6 | 2.2 | 16.8 | 48.6 | 81.2 | 122.8 | 83.1 |
| 23.6 to 26.2 | 1.5 | 12.5 | 36.1 | 60.1 | 92.5 | 58.3 |
| 26.2 to 28.8 | 1.6 | 13.2 | 39.7 | 63.5 | 99.4 | 58.9 |
| 28.8 to 31.5 | 1.2 | 9.3 | 25.4 | 44.5 | 65.0 | 37.7 |
| 31.5 to 34.1 | 0.7 | 6.1 | 16.7 | 29.2 | 41.5 | 23.3 |
| 34.1 to 36.7 | 1.4 | 11.9 | 32.3 | 57.3 | 80.1 | 43.3 |
| 36.7 to 39.3 | 1.7 | 13.7 | 39.4 | 65.6 | 97.8 | 50.5 |
| 39.3 to 41.9 | 1.5 | 10.8 | 28.1 | 48.1 | 73.6 | 36.6 |
| 41.9 to 44.6 | 0.4 | 3.1 | 8.2 | 13.4 | 19.7 | 9.9 |
| 44.6 to 47.2 | 1.4 | 7.6 | 22.6 | 38.2 | 57.5 | 27.7 |
| 47.2 to 49.8 | 0.7 | 4.0 | 11.2 | 18.1 | 29.4 | 13.5 |
| 49.8 to 52.4 | 0.7 | 4.2 | 12.0 | 19.4 | 31.6 | 14.3 |
| 52.4 to 55.0 | 0.3 | 2.5 | 8.3 | 13.3 | 22.2 | 9.7 |
| 55.0 to 57.7 | 0.9 | 6.5 | 19.4 | 31.5 | 52.4 | 22.5 |
| 57.7 to 60.3 | 1.0 | 6.0 | 17.3 | 28.9 | 46.0 | 19.6 |
| 60.3 to 62.9 | 1.3 | 7.0 | 18.0 | 33.4 | 52.2 | 21.7 |
| 62.9 to 65.5 | 0.9 | 4.2 | 11.1 | 19.4 | 32.8 | 13.2 |
| 65.5 to 68.1 | 0.0 | 0.0 | 0.0 | 0.0 | 0.0 | 0.0 |
| 70.8 to 73.4 | 0.5 | 2.7 | 10.5 | 15.3 | 28.3 | 11.3 |
| 78.6 to 81.2 | 0.0 | 0.0 | 0.1 | 0.2 | 0.2 | 0.1 |
| 81.2 to 83.9 | 1.1 | 3.2 | 8.5 | 16.8 | 24.1 | 10.2 |
| 83.9 to 86.5 | 0.0 | 0.1 | 0.2 | 0.5 | 0.6 | 0.3 |
| 86.5 to 89.1 | 0.1 | 0.9 | 2.0 | 4.1 | 6.4 | 2.6 |
| 89.1 to 91.7 | 0.2 | 1.1 | 2.7 | 4.9 | 7.7 | 3.2 |
| 91.7 to 94.4 | 0.4 | 2.7 | 6.0 | 11.9 | 17.3 | 7.4 |
| 94.4 to 97.0 | 0.1 | 0.3 | 0.6 | 1.5 | 2.1 | 0.9 |
| 107.5 to 110.1 | 0.4 | 3.0 | 6.2 | 13.0 | 17.2 | 7.5 |
| 110.1 to 112.7 | 0.2 | 1.0 | 2.0 | 4.7 | 5.8 | 2.6 |
| 112.7 to 115.3 | 0.6 | 3.6 | 7.5 | 16.5 | 22.1 | 9.5 |
| 115.3 to 117.9 | 0.6 | 3.5 | 6.9 | 15.5 | 20.2 | 8.8 |
| 117.9 to 120.6 | 0.7 | 4.8 | 9.2 | 21.5 | 27.4 | 12.0 |
| 120.6 to 123.2 | 0.3 | 2.3 | 4.2 | 10.0 | 12.0 | 5.5 |
| 123.2 to 125.8 | 0.3 | 2.3 | 4.0 | 10.0 | 12.4 | 5.6 |
| 125.8 to 128.4 | 0.2 | 1.5 | 2.6 | 6.8 | 7.9 | 3.7 |
| 128.4 to 131.0 | 0.1 | 0.7 | 1.1 | 2.9 | 3.8 | 1.6 |
| 131.0 to 133.7 | 0.0 | 0.5 | 0.6 | 1.8 | 2.1 | 1.0 |
| 133.7 to 136.3 | 0.0 | 0.0 | 0.0 | 0.0 | 0.0 | 0.0 |

These are the peaks of the mean spectrum at 20 K. A peak is a bin, 1.31 meV wide, that stands over three combined standard errors above the dip between it and any higher one. The search starts after the first bin that lies wholly above 0.1 THz, and at most the ten highest are listed.

| Energy (meV) | THz | S (fm² per meV and atom) | Standard error of S over ten batches of directions |
| --- | --- | --- | --- |
| 5.9 | 1.43 | 0.1231 | ±0.0017 |
| 16.4 | 3.96 | 0.0886 | ±0.0013 |
| 21.6 | 5.23 | 0.0755 | ±0.0009 |
| 28.2 | 6.81 | 0.0555 | ±0.0007 |
| 32.1 | 7.76 | 0.0332 | ±0.0009 |
| 37.3 | 9.03 | 0.0544 | ±0.0011 |
| 46.5 | 11.25 | 0.0315 | ±0.0004 |
| 57.0 | 13.78 | 0.0395 | ±0.0006 |
| 60.9 | 14.73 | 0.0317 | ±0.0005 |
| 63.6 | 15.37 | 0.0261 | ±0.0003 |

## Ordering F1-13

The phonons are the learned potential's, from a supercell of 2880 atoms. In each of 40 shells of Q, 0.25 1/Å thick, 100 vectors were drawn at random. The table gives S(Q, E) in thousandths of fm² per meV and atom, averaged over ranges of Q in 1/Å. Empty rows are skipped. Below the optical modes the scattering comes from few of the vectors, and is the least sure. Warming fills the low modes, but its thermal factor also weakens every one-phonon line, so the warm spectrum can lie under the cold one at high energies.

| Energy (meV) | 20 K, Q 0 to 2 | 20 K, Q 2 to 4 | 20 K, Q 4 to 6 | 20 K, Q 6 to 8 | 20 K, Q 8 to 10 | 300 K, Q 2 to 10 |
| --- | --- | --- | --- | --- | --- | --- |
| 0.0 to 2.6 | 0.3 | 4.6 | 13.8 | 23.4 | 36.6 | 140.8 |
| 2.6 to 5.3 | 1.1 | 13.9 | 34.7 | 64.1 | 101.0 | 219.3 |
| 5.3 to 7.9 | 3.1 | 30.9 | 79.7 | 145.6 | 235.4 | 347.2 |
| 7.9 to 10.5 | 2.1 | 19.2 | 55.1 | 86.6 | 144.7 | 171.6 |
| 10.5 to 13.1 | 2.2 | 20.8 | 59.8 | 91.9 | 157.1 | 152.6 |
| 13.1 to 15.8 | 2.2 | 21.0 | 58.7 | 91.8 | 153.5 | 132.0 |
| 15.8 to 18.4 | 2.2 | 19.2 | 57.9 | 84.2 | 135.9 | 107.8 |
| 18.4 to 21.0 | 2.0 | 15.9 | 46.0 | 72.3 | 109.1 | 79.7 |
| 21.0 to 23.7 | 2.1 | 16.1 | 48.5 | 77.0 | 120.0 | 79.3 |
| 23.7 to 26.3 | 1.6 | 13.3 | 38.1 | 63.9 | 97.4 | 60.6 |
| 26.3 to 28.9 | 1.7 | 13.8 | 41.2 | 66.7 | 102.1 | 60.0 |
| 28.9 to 31.5 | 1.2 | 9.0 | 24.5 | 43.9 | 63.3 | 36.0 |
| 31.5 to 34.2 | 0.6 | 5.2 | 13.5 | 24.3 | 33.7 | 18.7 |
| 34.2 to 36.8 | 1.6 | 12.8 | 35.3 | 60.5 | 86.9 | 45.8 |
| 36.8 to 39.4 | 1.6 | 14.3 | 39.7 | 66.4 | 99.6 | 50.4 |
| 39.4 to 42.1 | 1.3 | 9.4 | 25.3 | 43.0 | 65.4 | 32.1 |
| 42.1 to 44.7 | 0.5 | 3.0 | 8.5 | 14.0 | 20.3 | 10.1 |
| 44.7 to 47.3 | 1.4 | 7.8 | 22.3 | 38.4 | 58.1 | 27.3 |
| 47.3 to 50.0 | 0.7 | 3.6 | 10.0 | 16.3 | 26.3 | 11.9 |
| 50.0 to 52.6 | 0.7 | 4.1 | 11.7 | 19.1 | 31.7 | 13.9 |
| 52.6 to 55.2 | 0.3 | 2.5 | 8.4 | 13.3 | 21.8 | 9.5 |
| 55.2 to 57.8 | 0.9 | 6.7 | 19.7 | 31.8 | 53.1 | 22.5 |
| 57.8 to 60.5 | 1.1 | 6.4 | 18.9 | 31.3 | 50.2 | 20.8 |
| 60.5 to 63.1 | 1.2 | 6.7 | 16.7 | 31.6 | 48.8 | 20.0 |
| 63.1 to 65.7 | 0.8 | 3.7 | 9.8 | 17.0 | 28.6 | 11.4 |
| 68.4 to 71.0 | 0.0 | 0.3 | 1.1 | 1.6 | 3.1 | 1.2 |
| 71.0 to 73.6 | 0.5 | 2.4 | 9.3 | 13.5 | 25.0 | 9.8 |
| 78.9 to 81.5 | 0.2 | 0.6 | 1.3 | 2.9 | 4.0 | 1.7 |
| 81.5 to 84.1 | 0.9 | 2.7 | 7.3 | 14.0 | 20.3 | 8.5 |
| 84.1 to 86.8 | 0.0 | 0.2 | 0.4 | 0.9 | 1.1 | 0.5 |
| 86.8 to 89.4 | 0.1 | 0.9 | 2.0 | 3.8 | 6.2 | 2.5 |
| 89.4 to 92.0 | 0.2 | 1.5 | 3.4 | 6.8 | 10.3 | 4.2 |
| 92.0 to 94.6 | 0.4 | 2.5 | 5.7 | 11.3 | 16.2 | 6.9 |
| 94.6 to 97.3 | 0.0 | 0.0 | 0.1 | 0.2 | 0.2 | 0.1 |
| 105.2 to 107.8 | 0.2 | 1.5 | 3.1 | 6.7 | 8.9 | 3.8 |
| 107.8 to 110.4 | 0.2 | 1.5 | 3.0 | 6.4 | 8.4 | 3.7 |
| 110.4 to 113.1 | 0.2 | 1.5 | 3.1 | 6.6 | 8.5 | 3.7 |
| 113.1 to 115.7 | 0.7 | 3.7 | 7.7 | 17.3 | 23.0 | 9.7 |
| 115.7 to 118.3 | 0.7 | 4.5 | 8.7 | 20.4 | 25.6 | 11.1 |
| 118.3 to 120.9 | 0.6 | 3.6 | 7.0 | 16.5 | 20.8 | 9.0 |
| 120.9 to 123.6 | 0.3 | 2.1 | 4.1 | 9.5 | 11.9 | 5.2 |
| 123.6 to 126.2 | 0.3 | 2.2 | 3.7 | 9.2 | 11.3 | 5.0 |
| 126.2 to 128.8 | 0.1 | 0.9 | 1.5 | 3.8 | 4.9 | 2.1 |
| 128.8 to 131.5 | 0.1 | 0.8 | 1.5 | 4.2 | 4.8 | 2.2 |
| 131.5 to 134.1 | 0.0 | 0.5 | 0.6 | 1.8 | 2.2 | 1.0 |

These are the peaks of the mean spectrum at 20 K. A peak is a bin, 1.31 meV wide, that stands over three combined standard errors above the dip between it and any higher one. The search starts after the first bin that lies wholly above 0.1 THz, and at most the ten highest are listed.

| Energy (meV) | THz | S (fm² per meV and atom) | Standard error of S over ten batches of directions |
| --- | --- | --- | --- |
| 5.9 | 1.43 | 0.1348 | ±0.0018 |
| 12.5 | 3.02 | 0.0957 | ±0.0015 |
| 16.4 | 3.97 | 0.0833 | ±0.0018 |
| 21.7 | 5.24 | 0.0755 | ±0.0007 |
| 25.6 | 6.20 | 0.0553 | ±0.0009 |
| 28.3 | 6.83 | 0.0649 | ±0.0013 |
| 36.2 | 8.74 | 0.0562 | ±0.0017 |
| 41.4 | 10.01 | 0.0379 | ±0.0011 |
| 46.7 | 11.28 | 0.0339 | ±0.0007 |
| 57.2 | 13.83 | 0.0400 | ±0.0007 |

## Limits

As a test, six supercells were drawn from the harmonic phonons' own distribution of displacements, with zero-point motion. This is the rms force that the harmonic constants miss in them, as a share of the whole, at the first of 100, 300 and 600 K where it passes 40%. The test's supercell is smaller than the phonons', and has harmonic constants of its own. A large share need not shift an element's mean frequency much.

| T (K) | All atoms of ordering F1-1 | O | Si | Sr | Cd | Pb |
| --- | --- | --- | --- | --- | --- | --- |
| 600 | 27% | 27% | 23% | 34% | 41% | 45% |

| T (K) | All atoms of ordering F1-7 | O | Si | Sr | Cd | Pb |
| --- | --- | --- | --- | --- | --- | --- |
| 600 | 28% | 28% | 24% | 32% | 46% | 48% |

| T (K) | All atoms of ordering F1-13 | O | Si | Sr | Cd | Pb |
| --- | --- | --- | --- | --- | --- | --- |
| 300 | 21% | 21% | 19% | 27% | 42% | 34% |

The bars cover the sampling alone. Incoherent scattering, absorption, scattering by several phonons and the modes' widths are left out, as is which Q and E an instrument can reach. With the force constants interpolated between the supercell's own wave vectors, ordering F1-13 has imaginary modes down to 0.16i THz, which are left out of any sum that meets them. At q = (−1/19, −2/19, 2/19) in the conventional cell's reciprocal axes, interpolation gives 0.16i THz, and a supercell that holds that wave vector gives 0.37 THz. So that mode is an artefact of the interpolation. For Pb in ordering F1-1 45% of the rms force isn't harmonic at 600 K, so that element's motion is rough from there. For Pb in ordering F1-7 48% of the rms force isn't harmonic at 600 K, so that element's motion is rough from there. For Cd in ordering F1-13 42% of the rms force isn't harmonic at 300 K, so that element's motion is rough from there. No separate long-range electric term is added to the phonons, so the splitting of longitudinal from transverse optical modes is missing at Γ and rough near it. Neutrons are strongly absorbed by natural Cd, and that absorption is left out. The scattering length of Cd is complex and depends on energy, and one real number is used for it.
